# Field gradients at the nuclei: MgAlAt5, polymorph S5

The nominal charges in MgAlAt5 are Mg +2, Al +3 and At -1.

A nucleus with a spin above 1/2 isn't spherical, so its energy depends on its direction in the gradient of the electric field at its site. That gradient is a traceless tensor, zero at a cubic site, and comes mostly from the atom's own p and d electrons close to the nucleus. It is therefore a sensitive mark of how a site is bonded. Its principal values are ordered so that |Vxx| ≤ |Vyy| ≤ |Vzz|, and it is described by Vzz and the asymmetry η = |Vxx − Vyy|/|Vzz|. The sign of Vzz means little where η is near 1.

VASP finds the tensor from the all-electron density that the PAW method rebuilds inside each atom. The structures are held as they were relaxed in r²SCAN+rVV10, and the dispersion term, which hardly touches the density, is left out here. Each run is made in r²SCAN and again in LAK, a meta-GGA of another design, and the difference is the error bar. Each functional has its own zero of total energy, so the two energies can't be compared. The bar shows how far a value hangs on the functional, and leaves out the error of the structure, vibrations and spin–orbit coupling. Like atoms' values are averaged. A gradient under 0.005×10²¹ V/m² is within the numerical noise, and gets no η or coupling.

The coupling C_Q = eQVzz/h sets the levels of H = h C_Q [3Iz² − I(I + 1) + η(Ix² − Iy²)]/(4I(2I − 1)), whose transitions in no magnetic field are the lines of quadrupole resonance. Nuclear constants, which are inputs: ²⁵Mg, spin 5/2, Q = 199 mb; ²⁷Al, spin 5/2, Q = 146.6 mb.

Polymorph S5 has the space group P1 and 28 atoms in its cell. Within 0.1 Å S5 has the symmetry P-1, so small splittings between sites which that makes alike may be left over from the relaxation.

For reference, MgAl2At8 and MgAt2 are relaxed in the same way and put through the same calculation. They made up the lowest mixture of competing phases at 0 K in the learned potential of the structure search. DFT may favour another mixture, so a sample that split could hold other phases, with other spectra.

## MgAlAt5, polymorph S5

Within 0.02 Å its space group is P1, and its cell of 28 atoms has these vectors in Å, which fix x, y and z: a₁ = (7.3857, -0.0009, 0.0147); a₂ = (0.0043, 8.7315, 0.0020); a₃ = (1.2474, 2.2075, 17.8858). Each atom's number in VASP's tables for this cell (a supercell has its own), its site and its fractional coordinates are:

```
  1 Mg1   0.99764 0.46375 0.99995
  2 Mg2   0.99788 0.96327 0.99988
  3 Mg3   0.49903 0.71274 0.00089
  4 Mg4   0.49606 0.21421 0.99924
  5 Al1   0.26056 0.38243 0.36434
  6 Al2   0.73980 0.54441 0.63699
  7 Al3   0.76065 0.11474 0.36379
  8 Al4   0.24123 0.81283 0.63674
  9 At1   0.24718 0.32656 0.50641
 10 At2   0.12705 0.63559 0.29902
 11 At3   0.68054 0.48983 0.90345
 12 At4   0.18099 0.73664 0.90418
 13 At5   0.87183 0.29061 0.70223
 14 At6   0.81536 0.19009 0.09540
 15 At7   0.75250 0.59973 0.49484
 16 At8   0.11416 0.14153 0.29997
 17 At9   0.37397 0.03290 0.70191
 18 At10  0.31490 0.43784 0.09658
 19 At11  0.74832 0.09674 0.50594
 20 At12  0.61439 0.38926 0.30100
 21 At13  0.18098 0.23811 0.90183
 22 At14  0.68070 0.98689 0.90320
 23 At15  0.38618 0.53874 0.70071
 24 At16  0.31402 0.93938 0.09717
 25 At17  0.25279 0.82909 0.49470
 26 At18  0.62696 0.89655 0.29744
 27 At19  0.88794 0.78536 0.70079
 28 At20  0.81447 0.68914 0.09799
```

| Site | Atoms in the cell | Neighbours (within 1.2 times either atom's nearest, as they are or scaled by covalent radii, with no atom but hydrogen between; a cation among anions lists only those) |
| --- | --- | --- |
| Mg1 | 1 | 6 At at 3.01–3.06 Å |
| Mg2 | 1 | 6 At at 3.01–3.06 Å |
| Mg3 | 1 | 6 At at 3.01–3.05 Å |
| Mg4 | 1 | 6 At at 3.01–3.05 Å |
| Al1 | 1 | 4 At at 2.55–2.78 Å |
| Al2 | 1 | 4 At at 2.55–2.78 Å |
| Al3 | 1 | 4 At at 2.55–2.78 Å |
| Al4 | 1 | 4 At at 2.55–2.78 Å |
| At1 | 1 | 1 Al at 2.55 Å |
| At2 | 1 | 1 Al at 2.60 Å |
| At3 | 1 | 3 Mg at 3.01–3.05 Å |
| At4 | 1 | 3 Mg at 3.02–3.04 Å |
| At5 | 1 | 1 Al at 2.60 Å |
| At6 | 1 | 3 Mg at 3.02–3.04 Å |
| At7 | 1 | 1 Al at 2.55 Å |
| At8 | 1 | 2 Al at 2.78 Å |
| At9 | 1 | 1 Al at 2.60 Å |
| At10 | 1 | 3 Mg at 3.01–3.04 Å |
| At11 | 1 | 1 Al at 2.55 Å |
| At12 | 1 | 2 Al at 2.78 Å |
| At13 | 1 | 3 Mg at 3.01–3.06 Å |
| At14 | 1 | 3 Mg at 3.01–3.05 Å |
| At15 | 1 | 2 Al at 2.78 Å |
| At16 | 1 | 3 Mg at 3.01–3.05 Å |
| At17 | 1 | 1 Al at 2.55 Å |
| At18 | 1 | 1 Al at 2.60 Å |
| At19 | 1 | 2 Al at 2.78 Å |
| At20 | 1 | 3 Mg at 3.01–3.06 Å |

The main run is in r²SCAN, on a 3×3×2 mesh of k-points. Its settings, its last cycles and its gradients are:

```
ENCUT = 600
LASPH = True
EDIFF = 5.6e-06
ISMEAR = 0
SIGMA = 0.03
METAGGA = R2SCAN
LEFG = True

       N       E                     dE             d eps       ncg     rms          rms(c)
DAV:   7    -0.131605955358E+04    0.10041E-02   -0.18144E-03  6640   0.328E-01    0.452E-02
DAV:   8    -0.131605950456E+04    0.49026E-04   -0.37426E-04  6840   0.101E-01    0.675E-02
DAV:   9    -0.131605950542E+04   -0.86737E-06   -0.96909E-06  3248   0.305E-02
   1 F= -.13160595E+04 E0= -.13160595E+04  d E =-.429507E-33

Electric field gradients (V/A^2)
---------------------------------------------------------------------
 ion       V_xx      V_yy      V_zz      V_xy      V_xz      V_yz
---------------------------------------------------------------------
   1      -0.667     0.514     0.153    -0.932    -1.477     1.280
   2      -0.982     0.891     0.091     0.446    -2.057    -0.615
   3      -0.617     0.549     0.068     0.091    -1.660    -0.190
   4      -0.774     0.649     0.125     0.204    -1.798    -0.366
   5      18.046     4.225   -22.270     8.796    -6.412    13.264
   6      18.139     4.005   -22.144     8.713    -6.459    13.275
   7      18.103     4.314   -22.417    -8.762    -6.724   -13.043
   8      18.427     3.828   -22.255    -8.913    -6.721   -13.204
   9    -658.312  -666.660  1324.972     8.418    49.591   -92.393
  10    -226.554   512.679  -286.125  -548.718   309.299  -623.960
  11      24.756    64.182   -88.938     5.980    28.546     1.261
  12      23.436    65.685   -89.121     0.692    20.544    10.339
  13    -234.963   521.917  -286.954  -544.032   304.639  -625.251
  14      27.855    68.080   -95.935     0.441    23.415     9.433
  15    -658.173  -668.436  1326.609     8.121    52.039   -87.160
  16     471.099   -18.656  -452.443   419.142  -293.681   526.911
  17    -227.882   516.353  -288.470   547.237   308.088   623.414
  18      22.985    65.989   -88.974     4.752    29.070     2.116
  19    -657.200  -668.282  1325.482    -8.425    54.640    83.132
  20     474.461    -4.576  -469.885  -411.998  -297.990  -519.696
  21      21.548    48.267   -69.815     5.070    26.318    -9.735
  22      26.337    50.361   -76.698    -6.688    15.881    -0.135
  23     467.703    -8.315  -459.388  -411.289  -298.289  -525.410
  24      21.352    48.962   -70.315    -5.710    19.116    -0.492
  25    -655.957  -666.923  1322.880    -8.481    61.263    92.166
  26    -223.361   496.451  -273.090   546.509   318.593   631.691
  27     468.167   -14.330  -453.837   426.709  -293.477   522.344
  28      23.080    46.702   -69.782     4.281    20.450    -7.954
```

For an error bar it is repeated in LAK, on a 3×3×2 mesh of k-points. Its settings, its last cycles and its gradients are:

```
ENCUT = 600
LASPH = True
EDIFF = 5.6e-06
ISMEAR = 0
SIGMA = 0.03
METAGGA = LAK
LEFG = True

       N       E                     dE             d eps       ncg     rms          rms(c)
DAV:   9     0.102369802005E+04   -0.86832E-06   -0.93444E-05  4696   0.624E-02    0.504E-02
DAV:  10     0.102369799086E+04   -0.29191E-04   -0.14712E-05  3528   0.248E-02    0.245E-02
DAV:  11     0.102369798847E+04   -0.23831E-05   -0.45591E-06  2960   0.233E-02
   1 F= 0.10236980E+04 E0= 0.10236980E+04  d E =-.497415E-59

Electric field gradients (V/A^2)
---------------------------------------------------------------------
 ion       V_xx      V_yy      V_zz      V_xy      V_xz      V_yz
---------------------------------------------------------------------
   1      -0.607     0.594     0.013    -1.041    -1.580     1.426
   2      -0.987     1.060    -0.073     0.512    -2.215    -0.709
   3      -0.548     0.701    -0.153     0.055    -1.776    -0.201
   4      -0.731     0.807    -0.076     0.214    -1.894    -0.387
   5      18.423     4.300   -22.723     9.020    -6.459    13.430
   6      18.522     4.076   -22.598     8.934    -6.512    13.442
   7      18.482     4.391   -22.872    -8.983    -6.780   -13.203
   8      18.822     3.894   -22.716    -9.133    -6.777   -13.370
   9    -700.990  -706.532  1407.522     9.310    54.461  -103.043
  10    -236.140   538.204  -302.064  -579.228   327.925  -657.239
  11      27.200    68.368   -95.568     5.358    29.534     2.582
  12      25.366    69.148   -94.514     1.250    20.665     9.917
  13    -245.041   548.005  -302.964  -574.296   322.911  -658.875
  14      29.897    71.165  -101.062     0.792    23.606     9.414
  15    -701.032  -708.385  1409.417     9.051    57.126   -97.779
  16     493.441   -16.666  -476.775   441.614  -312.383   561.276
  17    -237.484   542.214  -304.730   577.577   326.785   656.482
  18      25.173    70.131   -95.303     4.075    29.988     3.350
  19    -699.865  -708.077  1407.942    -9.535    59.876    93.156
  20     496.672    -1.773  -494.898  -434.272  -317.221  -553.521
  21      23.352    47.389   -70.741     5.016    28.397   -10.340
  22      27.814    48.824   -76.638    -6.473    16.910    -0.598
  23     490.186    -5.761  -484.425  -433.762  -317.582  -559.622
  24      22.731    47.446   -70.178    -5.543    20.102    -0.929
  25    -698.609  -706.970  1405.578    -9.412    66.747   102.698
  26    -232.673   521.342  -288.669   576.503   337.967   665.054
  27     490.116   -11.771  -478.345   449.361  -312.434   556.693
  28      24.895    45.552   -70.447     4.168    22.481    -8.604
```

At Al4, atom 8 of the table, the tensor's principal values are 7.08, 22.65 and -29.73 V/Å². As 1 V/Å² is 10²⁰ V/m², Vzz = -2.973×10²¹ V/m², and η = |0.708 − (2.265)|/2.973 = 0.52. Its coupling is C_Q = eQVzz/h = 0.02418 × (146.6) × (-2.973) = -10.540 MHz.

| Site | Atoms | Vzz (10²¹ V/m²) | η |
| --- | --- | --- | --- |
| Mg1 | 1 | +0.252 ± 0.023 | 0.42 ± 0.03 |
| Mg2 | 1 | -0.257 ± 0.022 | 0.67 ± <0.01 |
| Mg3 | 1 | -0.197 ± 0.017 | 0.49 ± 0.10 |
| Mg4 | 1 | -0.218 ± 0.015 | 0.55 ± 0.07 |
| Al1 | 1 | -2.961 ± 0.051 | 0.51 ± 0.01 |
| Al2 | 1 | -2.955 ± 0.051 | 0.51 ± 0.01 |
| Al3 | 1 | -2.966 ± 0.051 | 0.51 ± 0.01 |
| Al4 | 1 | -2.973 ± 0.052 | 0.52 ± 0.01 |
| At1 | 1 | +133.046 ± 8.345 | 0.02 ± <0.01 |
| At2 | 1 | +114.364 ± 6.176 | 0.10 ± <0.01 |
| At3 | 1 | -9.570 ± 0.661 | 0.36 ± 0.01 |
| At4 | 1 | -9.339 ± 0.513 | 0.42 ± <0.01 |
| At5 | 1 | +114.403 ± 6.193 | 0.10 ± <0.01 |
| At6 | 1 | -10.072 ± 0.494 | 0.36 ± 0.01 |
| At7 | 1 | +133.175 ± 8.369 | 0.02 ± <0.01 |
| At8 | 1 | -96.672 ± 5.791 | 0.47 ± 0.01 |
| At9 | 1 | +114.349 ± 6.166 | 0.10 ± <0.01 |
| At10 | 1 | -9.608 ± 0.631 | 0.39 ± 0.01 |
| At11 | 1 | +133.042 ± 8.328 | 0.02 ± <0.01 |
| At12 | 1 | -96.559 ± 5.779 | 0.47 ± 0.01 |
| At13 | 1 | -7.777 ± 0.189 | 0.27 ± 0.05 |
| At14 | 1 | -7.910 ± 0.021 | 0.32 ± 0.04 |
| At15 | 1 | -96.601 ± 5.829 | 0.46 ± 0.01 |
| At16 | 1 | -7.414 ± 0.020 | 0.36 ± 0.04 |
| At17 | 1 | +132.900 ± 8.363 | 0.02 ± <0.01 |
| At18 | 1 | +114.394 ± 6.151 | 0.10 ± <0.01 |
| At19 | 1 | -96.518 ± 5.806 | 0.49 ± 0.01 |
| At20 | 1 | -7.470 ± 0.149 | 0.28 ± 0.05 |

| Site | Nucleus | C_Q (MHz) | Lines with no applied or hyperfine field (MHz) |
| --- | --- | --- | --- |
| Mg1 | ²⁵Mg | +1.21 ± 0.11 | 0.21, 0.35 |
| Mg2 | ²⁵Mg | -1.24 ± 0.11 | 0.26, 0.35 |
| Mg3 | ²⁵Mg | -0.948 ± 0.082 | 0.175, 0.273 |
| Mg4 | ²⁵Mg | -1.05 ± 0.07 | 0.20, 0.30 |
| Al1 | ²⁷Al | -10.50 ± 0.18 | 1.97, 3.01 |
| Al2 | ²⁷Al | -10.48 ± 0.18 | 1.96, 3.00 |
| Al3 | ²⁷Al | -10.51 ± 0.18 | 1.97, 3.02 |
| Al4 | ²⁷Al | -10.54 ± 0.18 | 2.00, 3.02 |

## MgAl2At8, a competing phase

Within 0.02 Å its space group is P1, and its cell of 22 atoms has these vectors in Å, which fix x, y and z: a₁ = (8.8771, 0.0103, 0.0018); a₂ = (4.4424, 10.1895, -0.0189); a₃ = (4.4297, 0.8379, 10.3040). Each atom's number in VASP's tables for this cell (a supercell has its own), its site and its fractional coordinates are:

```
  1 Mg1   0.00267 0.74975 0.25051
  2 Mg2   0.99665 0.24916 0.74948
  3 Al1   0.82972 0.36115 0.47030
  4 Al2   0.66386 0.14012 0.02883
  5 Al3   0.16874 0.63973 0.53026
  6 Al4   0.33877 0.85927 0.97055
  7 At1   0.67700 0.21458 0.44730
  8 At2   0.34099 0.28709 0.05149
  9 At3   0.32246 0.78557 0.55352
 10 At4   0.66236 0.71405 0.94629
 11 At5   0.15596 0.21078 0.46634
 12 At6   0.83598 0.28924 0.03319
 13 At7   0.84257 0.79090 0.53400
 14 At8   0.16568 0.71042 0.96696
 15 At9   0.82846 0.54808 0.27234
 16 At10  0.65039 0.95267 0.22594
 17 At11  0.16861 0.45281 0.72782
 18 At12  0.34975 0.04736 0.77356
 19 At13  0.68000 0.46069 0.70070
 20 At14  0.84342 0.03805 0.79958
 21 At15  0.31788 0.53856 0.30056
 22 At16  0.15809 0.95996 0.20050
```

| Site | Atoms in the cell | Neighbours (within 1.2 times either atom's nearest, as they are or scaled by covalent radii, with no atom but hydrogen between; a cation among anions lists only those) |
| --- | --- | --- |
| Mg1 | 1 | 6 At at 2.99–3.12 Å |
| Mg2 | 1 | 6 At at 2.98–3.12 Å |
| Al1 | 1 | 4 At at 2.61–2.69 Å |
| Al2 | 1 | 4 At at 2.61–2.69 Å |
| Al3 | 1 | 4 At at 2.61–2.69 Å |
| Al4 | 1 | 4 At at 2.61–2.69 Å |
| At1 | 1 | 1 Al at 2.61 Å |
| At2 | 1 | 1 Al at 2.61 Å |
| At3 | 1 | 1 Al at 2.61 Å |
| At4 | 1 | 1 Al at 2.61 Å |
| At5 | 1 | 1 Al at 2.69 Å; 1 Mg at 2.98 Å |
| At6 | 1 | 1 Al at 2.69 Å; 1 Mg at 2.99 Å |
| At7 | 1 | 1 Al at 2.69 Å; 1 Mg at 2.99 Å |
| At8 | 1 | 1 Al at 2.69 Å; 1 Mg at 2.99 Å |
| At9 | 1 | 1 Al at 2.68 Å; 1 Mg at 3.12 Å |
| At10 | 1 | 1 Al at 2.68 Å; 1 Mg at 3.11 Å |
| At11 | 1 | 1 Al at 2.68 Å; 1 Mg at 3.12 Å |
| At12 | 1 | 1 Al at 2.68 Å; 1 Mg at 3.11 Å |
| At13 | 1 | 1 Al at 2.66 Å; 1 Mg at 3.01 Å |
| At14 | 1 | 1 Al at 2.66 Å; 1 Mg at 3.01 Å |
| At15 | 1 | 1 Al at 2.67 Å; 1 Mg at 3.01 Å |
| At16 | 1 | 1 Al at 2.67 Å; 1 Mg at 3.01 Å |

The main run is in r²SCAN, on a 3×3×3 mesh of k-points. Its settings, its last cycles and its gradients are:

```
ENCUT = 600
LASPH = True
EDIFF = 4.4e-06
ISMEAR = 0
SIGMA = 0.03
METAGGA = R2SCAN
LEFG = True

       N       E                     dE             d eps       ncg     rms          rms(c)
DAV:   7    -0.103486355237E+04   -0.37937E-04   -0.55235E-04  7416   0.217E-01    0.120E-01
DAV:   8    -0.103486357507E+04   -0.22694E-04   -0.14785E-04  6352   0.939E-02    0.838E-02
DAV:   9    -0.103486357402E+04    0.10445E-05   -0.41454E-06  3248   0.310E-02
   1 F= -.10348636E+04 E0= -.10348636E+04  d E =-.729429E-57

Electric field gradients (V/A^2)
---------------------------------------------------------------------
 ion       V_xx      V_yy      V_zz      V_xy      V_xz      V_yz
---------------------------------------------------------------------
   1       2.321     1.575    -3.896     0.112    -0.110    -2.206
   2       2.490     1.636    -4.126    -0.007    -0.103    -2.248
   3      -2.594     1.257     1.337    -7.276    -2.972    -1.680
   4      -2.746     0.965     1.782     6.761     2.895    -1.725
   5      -2.535     1.088     1.447    -7.295    -2.959    -1.533
   6      -3.157     1.369     1.788     7.049     3.150    -1.841
   7     537.076    31.898  -568.974   811.400    98.887    84.226
   8     543.757    25.766  -569.523  -809.484   -98.758    83.707
   9     544.194    24.917  -569.111   811.364   103.237    87.272
  10     557.474    11.654  -569.128  -805.320  -109.809    88.985
  11     287.040  -231.235   -55.805  -759.791   128.768    83.366
  12     292.812  -232.712   -60.100   764.296  -117.026    87.229
  13     287.557  -225.031   -62.526  -758.913   130.608    90.509
  14     303.405  -240.758   -62.646   756.690  -130.252    81.077
  15    -397.692   131.442   266.251   208.774   111.165  -756.854
  16    -391.130   141.004   250.126  -196.610  -117.053  -759.692
  17    -405.359   140.205   265.154   212.134   104.717  -755.001
  18    -391.929   141.757   250.172  -202.453  -108.228  -760.516
  19    -441.305  -210.680   651.986  -295.425   241.278   509.935
  20    -440.908  -190.327   631.235   299.528  -235.299   524.425
  21    -434.127  -202.926   637.053  -290.519   249.636   521.331
  22    -434.652  -205.540   640.192   290.271  -247.173   517.631
```

For an error bar it is repeated in LAK, on a 3×3×3 mesh of k-points. Its settings, its last cycles and its gradients are:

```
ENCUT = 600
LASPH = True
EDIFF = 4.4e-06
ISMEAR = 0
SIGMA = 0.03
METAGGA = LAK
LEFG = True

       N       E                     dE             d eps       ncg     rms          rms(c)
DAV:   8     0.835815564393E+03   -0.20868E-03   -0.11458E-04  6952   0.888E-02    0.365E-02
DAV:   9     0.835815495474E+03   -0.68919E-04   -0.11673E-05  3624   0.329E-02    0.108E-02
DAV:  10     0.835815498893E+03    0.34185E-05   -0.53886E-06  3240   0.312E-02
   1 F= 0.83581550E+03 E0= 0.83581550E+03  d E =-.137809E-18

Electric field gradients (V/A^2)
---------------------------------------------------------------------
 ion       V_xx      V_yy      V_zz      V_xy      V_xz      V_yz
---------------------------------------------------------------------
   1       2.504     1.590    -4.094     0.100    -0.135    -2.383
   2       2.680     1.662    -4.342    -0.013    -0.131    -2.423
   3      -2.547     1.248     1.300    -7.405    -2.828    -1.773
   4      -2.703     0.948     1.755     6.889     2.745    -1.826
   5      -2.495     1.080     1.414    -7.425    -2.814    -1.638
   6      -3.120     1.363     1.757     7.186     3.007    -1.945
   7     567.847    32.405  -600.252   855.061   103.772    86.637
   8     574.973    26.483  -601.456  -852.767  -103.709    86.095
   9     575.536    25.273  -600.810   855.224   108.341    89.359
  10     589.079    11.747  -600.826  -848.579  -115.381    91.259
  11     316.305  -242.016   -74.289  -809.625   140.792    89.273
  12     322.501  -243.516   -78.984   813.975  -128.484    93.190
  13     317.118  -235.070   -82.048  -808.716   142.588    96.141
  14     333.304  -251.905   -81.399   806.301  -142.277    86.931
  15    -431.344   136.479   294.865   202.602   123.135  -792.397
  16    -424.105   145.994   278.111  -189.933  -129.857  -795.039
  17    -439.376   145.214   294.162   206.087   116.558  -790.366
  18    -425.182   146.873   278.309  -195.898  -120.472  -796.057
  19    -471.309  -230.316   701.626  -306.820   257.021   551.664
  20    -470.955  -209.109   680.064   311.367  -250.860   566.885
  21    -463.885  -222.077   685.962  -301.893   265.842   563.564
  22    -464.344  -225.009   689.353   301.756  -263.200   559.855
```

At Al4, atom 6 of the table, the tensor's principal values are 2.92, 6.54 and -9.47 V/Å². As 1 V/Å² is 10²⁰ V/m², Vzz = -0.947×10²¹ V/m², and η = |0.292 − (0.654)|/0.947 = 0.38. Its coupling is C_Q = eQVzz/h = 0.02418 × (146.6) × (-0.947) = -3.356 MHz.

| Site | Atoms | Vzz (10²¹ V/m²) | η |
| --- | --- | --- | --- |
| Mg1 | 1 | -0.468 ± 0.029 | 0.06 ± <0.01 |
| Mg2 | 1 | -0.490 ± 0.030 | 0.02 ± 0.01 |
| Al1 | 1 | -0.927 ± 0.006 | 0.49 ± 0.01 |
| Al2 | 1 | -0.895 ± 0.006 | 0.38 ± 0.01 |
| Al3 | 1 | -0.925 ± 0.007 | 0.49 ± 0.01 |
| Al4 | 1 | -0.947 ± 0.007 | 0.38 ± 0.01 |
| At1 | 1 | +114.409 ± 6.210 | 0.02 ± <0.01 |
| At2 | 1 | +114.440 ± 6.212 | 0.02 ± <0.01 |
| At3 | 1 | +114.704 ± 6.261 | 0.02 ± <0.01 |
| At4 | 1 | +114.647 ± 6.221 | 0.02 ± <0.01 |
| At5 | 1 | +83.427 ± 6.339 | 0.92 ± 0.03 |
| At6 | 1 | +84.049 ± 6.343 | 0.91 ± 0.03 |
| At7 | 1 | +83.550 ± 6.380 | 0.92 ± 0.03 |
| At8 | 1 | +83.948 ± 6.354 | 0.91 ± 0.03 |
| At9 | 1 | +96.132 ± 5.211 | 0.50 ± 0.02 |
| At10 | 1 | +95.898 ± 5.163 | 0.50 ± 0.02 |
| At11 | 1 | +96.359 ± 5.191 | 0.49 ± 0.02 |
| At12 | 1 | +96.103 ± 5.171 | 0.49 ± 0.02 |
| At13 | 1 | +89.578 ± 7.009 | 0.82 ± 0.02 |
| At14 | 1 | +89.187 ± 7.005 | 0.83 ± 0.02 |
| At15 | 1 | +89.464 ± 7.005 | 0.82 ± 0.02 |
| At16 | 1 | +89.370 ± 7.015 | 0.82 ± 0.02 |

| Site | Nucleus | C_Q (MHz) | Lines with no applied or hyperfine field (MHz) |
| --- | --- | --- | --- |
| Mg1 | ²⁵Mg | -2.25 ± 0.14 | 0.34, 0.67 |
| Mg2 | ²⁵Mg | -2.36 ± 0.14 | 0.35, 0.71 |
| Al1 | ²⁷Al | -3.29 ± 0.02 | 0.61, 0.95 |
| Al2 | ²⁷Al | -3.17 ± 0.02 | 0.54, 0.93 |
| Al3 | ²⁷Al | -3.28 ± 0.02 | 0.60, 0.94 |
| Al4 | ²⁷Al | -3.36 ± 0.02 | 0.58, 0.98 |

## MgAt2, a competing phase

Within 0.02 Å its space group is C2/m, and its cell of 3 atoms has these vectors in Å, which fix x, y and z: a₁ = (3.7005, -2.1409, 0.0061); a₂ = (3.7005, 2.1409, 0.0061); a₃ = (-2.4398, 0.0000, 7.0948). Each atom's number in VASP's tables for this cell (a supercell has its own), its site and its fractional coordinates are:

```
  1 Mg1   0.99998 0.00002 0.00000
  2 At1   0.74745 0.74685 0.24576
  3 At1   0.25315 0.25255 0.75424
```

| Site | Atoms in the cell | Neighbours (within 1.2 times either atom's nearest, as they are or scaled by covalent radii, with no atom but hydrogen between; a cation among anions lists only those) |
| --- | --- | --- |
| Mg1 | 1 | 6 At at 3.02 Å |
| At1 | 2 | 3 Mg at 3.02 Å |

The main run is in r²SCAN, on a 6×6×3 mesh of k-points. Its settings, its last cycles and its gradients are:

```
ENCUT = 600
LASPH = True
EDIFF = 6e-07
ISMEAR = 0
SIGMA = 0.03
METAGGA = R2SCAN
LEFG = True

       N       E                     dE             d eps       ncg     rms          rms(c)
DAV:   8    -0.140855608510E+03    0.17205E-05   -0.20572E-06  2564   0.221E-02    0.983E-04
DAV:   9    -0.140855607351E+03    0.11589E-05   -0.20818E-07  1630   0.863E-03    0.899E-04
DAV:  10    -0.140855606859E+03    0.49243E-06   -0.93790E-08  1518   0.811E-03
   1 F= -.14085561E+03 E0= -.14085561E+03  d E =-.578940E-59

Electric field gradients (V/A^2)
---------------------------------------------------------------------
 ion       V_xx      V_yy      V_zz      V_xy      V_xz      V_yz
---------------------------------------------------------------------
   1       0.102     0.274    -0.376    -0.000     0.152    -0.000
   2      25.518    29.661   -55.180     0.471    -1.235     0.261
   3      25.518    29.661   -55.180    -0.471    -1.235    -0.261
```

For an error bar it is repeated in LAK, on a 6×6×3 mesh of k-points. Its settings, its last cycles and its gradients are:

```
ENCUT = 600
LASPH = True
EDIFF = 6e-07
ISMEAR = 0
SIGMA = 0.03
METAGGA = LAK
LEFG = True

       N       E                     dE             d eps       ncg     rms          rms(c)
DAV:  10     0.936883452439E+02   -0.73356E-06   -0.46248E-07  1902   0.107E-02    0.250E-03
DAV:  11     0.936883435938E+02   -0.16501E-05   -0.12493E-07  1572   0.814E-03    0.211E-04
DAV:  12     0.936883432762E+02   -0.31753E-06   -0.61802E-08  1488   0.632E-03
   1 F= 0.93688343E+02 E0= 0.93688343E+02  d E =-.190319E-11

Electric field gradients (V/A^2)
---------------------------------------------------------------------
 ion       V_xx      V_yy      V_zz      V_xy      V_xz      V_yz
---------------------------------------------------------------------
   1       0.165     0.379    -0.545    -0.000     0.200    -0.000
   2      27.224    31.235   -58.459     0.522    -1.287     0.316
   3      27.224    31.235   -58.459    -0.522    -1.287    -0.316
```

At Mg1, atom 1 of the table, the tensor's principal values are 0.15, 0.27 and -0.42 V/Å². As 1 V/Å² is 10²⁰ V/m², Vzz = -0.042×10²¹ V/m², and η = |0.015 − (0.027)|/0.042 = 0.30. Its coupling is C_Q = eQVzz/h = 0.02418 × (199) × (-0.042) = -0.202 MHz.

| Site | Atoms | Vzz (10²¹ V/m²) | η |
| --- | --- | --- | --- |
| Mg1 | 1 | -0.042 ± 0.018 | 0.30 ± 0.03 |
| At1 | 2 | -5.520 ± 0.328 | 0.08 ± 0.01 |

| Site | Nucleus | C_Q (MHz) | Lines with no applied or hyperfine field (MHz) |
| --- | --- | --- | --- |
| Mg1 | ²⁵Mg | -0.202 ± 0.085 | 0.033, 0.060 |

## Pictures

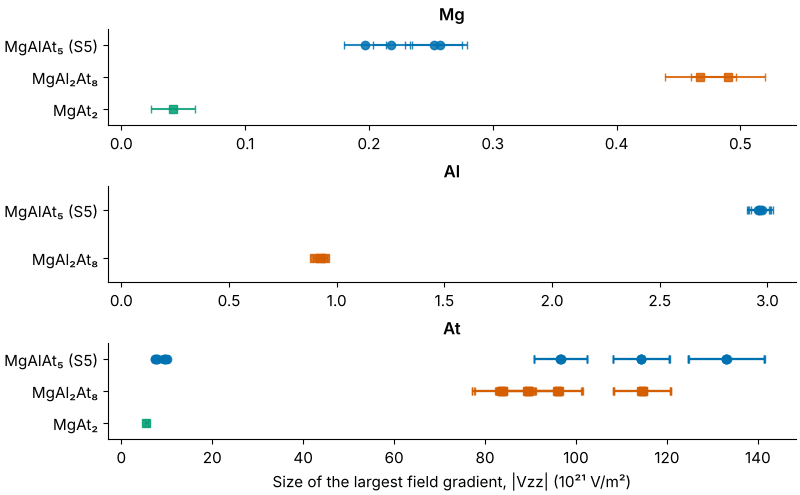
The size of the largest principal field gradient, |Vzz|, at each site of MgAlAt5 (S5), as circles, and of its competing phases, as squares, in VASP's r²SCAN. A bar is the change to LAK. Each element has its own scale.

## Wall times

Each is the whole time from the start to the converged result. Like runs can differ several times over from one machine to another.

```
VASP, r²SCAN, field gradients, MgAlAt5 (S5), 28 atoms, 600 eV, 3×3×2 k-points: 24.1 min on 16 virtual CPU cores (AMD EPYC)
VASP, LAK, field gradients, MgAlAt5 (S5), 28 atoms, 600 eV, 3×3×2 k-points: 34.2 min on 16 virtual CPU cores (AMD EPYC)
VASP, r²SCAN, field gradients, MgAl2At8, 22 atoms, 600 eV, 3×3×3 k-points: 21.1 min on 16 virtual CPU cores (Intel(R) Xeon(R) Processor)
VASP, LAK, field gradients, MgAl2At8, 22 atoms, 600 eV, 3×3×3 k-points: 21.5 min on 16 virtual CPU cores (Intel(R) Xeon(R) Processor)
VASP, r²SCAN, field gradients, MgAt2, 3 atoms, 600 eV, 6×6×3 k-points: 0.70 min on 16 virtual CPU cores (Intel(R) Xeon(R) Processor)
VASP, LAK, field gradients, MgAt2, 3 atoms, 600 eV, 6×6×3 k-points: 1.0 min on 16 virtual CPU cores (Intel(R) Xeon(R) Processor)
```

## Warnings and later runs

These are from the report's output for this calculation, and apply here too.

Warning: VASP freezes the atoms' inner shells, so their response is missing from its field gradients, and from their ±. In tests with a second program, our DFT code, freezing them usually left the gradients too small at Al, often by more than such a ±. Any quadrupole coupling, splitting or resonance there would share that error.
